# The orderings of Yb5Tl3F24 on framework F1

The nominal charges in Yb5Tl3F24 are Yb +3, Tl +3 and F -1. This lists ways in which its elements can be arranged on one framework, each relaxed, atoms and cell together. These energies come from a learned interatomic potential, not from DFT, and are for static structures at zero pressure.

Framework F1 was taken from state S1. In its cell of 32 atoms, Yb and Tl share sites, which gives 56 arrangements. With the shared sites taken as alike it has space group Pnma, and 16 symmetry operations map the cell on itself. Symmetry leaves 5 distinct ones, and all were relaxed.

The mean cell, in Å and degrees: a 7.575, b 7.574, c 8.208, α 70.1, β 70.0, γ 105.1
Its other atoms, in fractional coordinates:
F 0.126 0.289 0.435
F 0.775 0.435 0.435
F 0.539 0.875 0.936
F 0.187 0.023 0.936
F 0.311 0.474 0.065
F 0.960 0.620 0.065
F 0.453 0.419 0.750
F 0.831 0.298 0.750
F 0.373 0.210 0.565
F 0.724 0.060 0.566
F 0.048 0.078 0.250
F 0.669 0.200 0.251
F 0.626 0.789 0.436
F 0.274 0.936 0.436
F 0.040 0.375 0.935
F 0.687 0.524 0.936
F 0.811 0.974 0.065
F 0.460 0.122 0.065
F 0.952 0.919 0.750
F 0.329 0.796 0.750
F 0.872 0.708 0.565
F 0.225 0.560 0.565
F 0.549 0.579 0.250
F 0.170 0.703 0.250
The shared sites:
1 0.919 0.784 0.250
2 0.579 0.712 0.750
3 0.536 0.169 0.751
4 0.962 0.327 0.250
5 0.420 0.286 0.250
6 0.079 0.211 0.750
7 0.036 0.668 0.750
8 0.462 0.828 0.251

Each line gives the elements on the shared sites in that order, the space group before relaxing if it isn't P1, the number of arrangements that symmetry makes the same as this one, the relaxed volume in Å³/atom, and the energy in meV per atom above the lowest state of Yb5Tl3F24 that the search found. 

Yb Yb Yb Yb Tl Tl Yb Tl, ×16, 11.77, +1.3
Yb Tl Yb Yb Yb Tl Yb Tl, Cm, ×8, 11.76, +0.1
Yb Tl Yb Yb Yb Tl Tl Yb, Cm, ×8, 11.76, +1.8
Yb Tl Yb Yb Tl Tl Yb Yb, Cm, ×8, 11.76, +1.0
Yb Tl Yb Tl Tl Yb Yb Yb, ×16, 11.74, +1.3

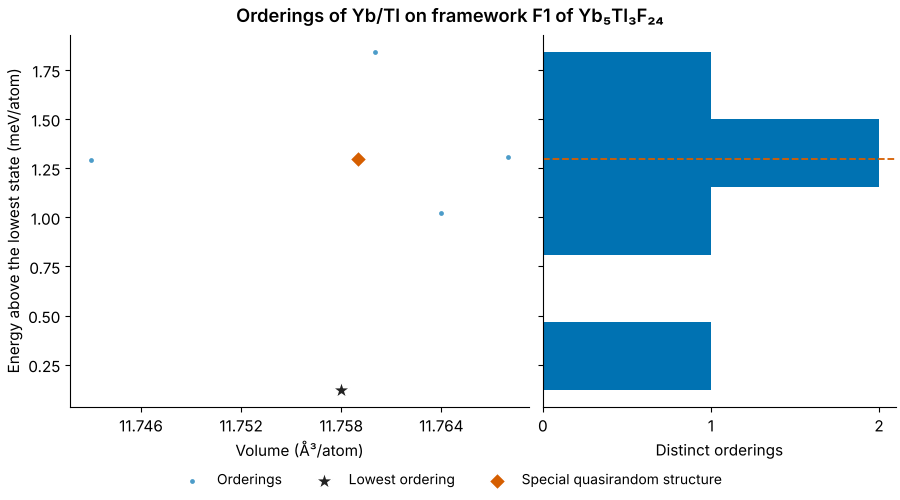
The 5 distinct orderings of Yb/Tl in the 32-atom cell of framework F1 lie from +0.1 to +1.8 meV/atom once relaxed. The special quasirandom structure lies at +1.3. The mean over all arrangements is +1.2.
